# Carrier masses and polarons: KY6AgAuBr21, polymorph F2

The bands are VASP's, in r²SCAN, with a Hubbard U where the polymorph has one.

The nominal charges in KY6AgAuBr21 are K +1, Y +3, Ag +1, Au +1 and Br -1.

## Carrier masses and polarons of KY6AgAuBr21 (F2)

The values are those of one ordering, F2-1, which stands for 68% of the polymorph at 300 K. The other orderings are left out, and so is the scattering by disorder.

### The bands

The cell, in Å, is the one relaxed in r²SCAN+rVV10, with 60 atoms. Tensors below are in its Cartesian frame, directions in square brackets are the nearest short multiples of its vectors, within 8°, and k-points are fractions of its reciprocal vectors.

```
   10.9330    -0.0430     0.0378
    3.0732    11.8318     0.0160
    1.7049     1.8060    15.5399
```

The density was found in r²SCAN without spin–orbit coupling, in VASP, with plane waves to 500 eV on a 3×3×2 mesh. rVV10, which serves the forces, is left out.

VASP printed these iterations, with the energy, its change and the residuals:

```
       N       E                     dE             d eps       ncg     rms          rms(c)
DAV:   1    -0.106900833235E+04   -0.10690E+04   -0.11163E+01  7455   0.904E+00    0.515E+00
DAV:   2    -0.106890879209E+04    0.99540E-01   -0.11010E+00 10695   0.355E+00    0.348E+00
DAV:   3    -0.106886254784E+04    0.46244E-01   -0.42518E-01  9510   0.196E+00    0.257E+00
DAV:   4    -0.106886433973E+04   -0.17919E-02   -0.64456E-02  9645   0.622E-01    0.254E+00
DAV:   5    -0.106886182436E+04    0.25154E-02   -0.23554E-02 11145   0.995E-01    0.571E-01
DAV:   6    -0.106886134088E+04    0.48348E-03   -0.64102E-03  9990   0.370E-01    0.630E-01
DAV:   7    -0.106886055138E+04    0.78950E-03   -0.40142E-03 10755   0.428E-01    0.413E-01
DAV:   8    -0.106886071736E+04   -0.16598E-03   -0.16343E-03  8310   0.820E-02    0.276E-01
DAV:   9    -0.106886075271E+04   -0.35349E-04   -0.48085E-05  4500   0.517E-02    0.172E-01
DAV:  10    -0.106886076589E+04   -0.13184E-04   -0.18723E-04  5100   0.113E-01    0.163E-01
DAV:  11    -0.106886076035E+04    0.55414E-05   -0.13895E-04  4215   0.523E-02    0.110E-01
DAV:  12    -0.106886076302E+04   -0.26726E-05   -0.51104E-05  4050   0.490E-02
   1 F= -.10688608E+04 E0= -.10688608E+04  d E =-.127566E-32
```

Transport needs the bands' slopes within a few kT of each edge, which a uniform mesh smooths over where a valley is narrow. So the levels were found on a 4×4×4 mesh. No band bends sharply enough near an edge to need a finer spacing there. The mesh has 36 distinct k-points. 20 valence and 28 conduction bands come within 1.2 eV of the edges, and BoltzTraP2 fitted each by a Fourier series that reaches 115 Å in real space. The density, the levels and the fit took 11840 s on 60 CPUs (AMD EPYC).

These are the levels in eV that VASP returned at those k-points, beginning with the nearest to either edge. V1 is the highest valence level and C1 the lowest conduction level.

| k | V3 | V2 | V1 | C1 | C2 | C3 |
| --- | --- | --- | --- | --- | --- | --- |
| (0, 0.5, 0.5) | −0.2209 | −0.0486 | 0.0302 | 3.1720 | 3.3675 | 3.3877 |
| (0, 0, 0) | −0.2178 | −0.0443 | 0.0328 | 3.2176 | 3.3517 | 3.4044 |
| (0, 0.25, 0) | −0.2142 | −0.0490 | 0.0324 | 3.2109 | 3.3530 | 3.3867 |
| (0, 0.5, 0) | −0.2114 | −0.0529 | 0.0322 | 3.1972 | 3.3514 | 3.3764 |
| (0, 0.25, 0.25) | −0.2194 | −0.0474 | 0.0315 | 3.2018 | 3.3528 | 3.3912 |
| (0, 0, 0.25) | −0.2226 | −0.0426 | 0.0312 | 3.2216 | 3.3565 | 3.4089 |
| (0, 0.5, 0.25) | −0.2162 | −0.0507 | 0.0312 | 3.1840 | 3.3561 | 3.3868 |
| (0, 0.25, −0.25) | −0.2186 | −0.0468 | 0.0308 | 3.2115 | 3.3636 | 3.3865 |
| (0, 0.25, 0.5) | −0.2238 | −0.0452 | 0.0298 | 3.2019 | 3.3658 | 3.3871 |
| (0, 0, 0.5) | −0.2273 | −0.0408 | 0.0296 | 3.2256 | 3.3629 | 3.4106 |
| (0.25, 0.5, 0.25) | −0.2088 | −0.0506 | 0.0279 | 3.1978 | 3.3444 | 3.3603 |
| (0.25, 0.25, 0) | −0.2060 | −0.0483 | 0.0274 | 3.2104 | 3.3470 | 3.3947 |
| (0.25, 0.25, 0.25) | −0.2123 | −0.0469 | 0.0273 | 3.2081 | 3.3558 | 3.3868 |
| (0.25, 0.5, 0) | −0.2022 | −0.0527 | 0.0271 | 3.1972 | 3.3307 | 3.3583 |
| (0.25, 0.5, 0.5) | −0.2161 | −0.0487 | 0.0268 | 3.1925 | 3.3325 | 3.3842 |
| (0.25, −0.25, 0.5) | −0.2241 | −0.0453 | 0.0265 | 3.1985 | 3.3384 | 3.3733 |
| (0.25, −0.25, 0.25) | −0.2158 | −0.0464 | 0.0264 | 3.1990 | 3.3506 | 3.3552 |
| (0.25, −0.25, −0.25) | −0.2171 | −0.0481 | 0.0264 | 3.1961 | 3.3279 | 3.3765 |
| (0.25, 0, 0) | −0.2132 | −0.0450 | 0.0263 | 3.2064 | 3.3502 | 3.4049 |
| (0.25, −0.25, 0) | −0.2089 | −0.0494 | 0.0262 | 3.1966 | 3.3329 | 3.3648 |
| (0.25, 0.5, −0.25) | −0.2095 | −0.0506 | 0.0260 | 3.1916 | 3.3258 | 3.3769 |
| (0.25, 0, 0.25) | −0.2197 | −0.0426 | 0.0257 | 3.2070 | 3.3580 | 3.3863 |
| (0.25, 0, −0.25) | −0.2203 | −0.0431 | 0.0255 | 3.2106 | 3.3508 | 3.4069 |
| (0.25, 0.25, −0.25) | −0.2125 | −0.0455 | 0.0253 | 3.2119 | 3.3406 | 3.3952 |
| (0.25, 0.25, 0.5) | −0.2188 | −0.0441 | 0.0251 | 3.2096 | 3.3466 | 3.3939 |
| (0.25, 0, 0.5) | −0.2269 | −0.0406 | 0.0247 | 3.2111 | 3.3589 | 3.3868 |
| (0.5, 0.5, 0.5) | −0.2100 | −0.0490 | 0.0238 | 3.1881 | 3.3388 | 3.3788 |
| (0.5, 0.5, 0.25) | −0.2013 | −0.0506 | 0.0230 | 3.1907 | 3.3316 | 3.3628 |
| (0.5, 0.25, 0.25) | −0.2096 | −0.0478 | 0.0226 | 3.1875 | 3.3422 | 3.3797 |
| (0.5, 0.25, 0.5) | −0.2185 | −0.0447 | 0.0224 | 3.1866 | 3.3395 | 3.3818 |
| (0.5, 0.5, 0) | −0.1926 | −0.0524 | 0.0222 | 3.1933 | 3.3169 | 3.3650 |
| (0.5, 0.25, 0) | −0.2006 | −0.0487 | 0.0214 | 3.1905 | 3.3322 | 3.3884 |
| (0.5, 0.25, −0.25) | −0.2093 | −0.0454 | 0.0212 | 3.1896 | 3.3340 | 3.3754 |
| (0.5, 0, 0.5) | −0.2261 | −0.0415 | 0.0210 | 3.1845 | 3.3418 | 3.3906 |
| (0.5, 0, 0.25) | −0.2170 | −0.0437 | 0.0208 | 3.1857 | 3.3454 | 3.3977 |
| (0.5, 0, 0) | −0.2082 | −0.0460 | 0.0205 | 3.1869 | 3.3468 | 3.4206 |

BoltzTraP2 returned 0.0328 eV for the valence band's top and 3.1721 eV for the conduction band's bottom. Their difference is a gap of 3.139 eV, against 3.123 eV in the run that relaxed the cell, which had rVV10 and other settings. A semilocal gap is too narrow, and a hybrid functional widens it by mixing in exact exchange. In separate runs in our DFT code, the dielectric-dependent hybrid of r²SCAN made this state's gap 2.257 eV wider than r²SCAN did, so for transport the two sides were moved that much further apart. That matters only for carriers that heat excites across it, and leaves the masses as they are.

A series can swing between its points, so 40 further k-points beside the edges were calculated and kept out of the fit:

| k | V1 calculated | V1 fitted | C1 calculated | C1 fitted |
| --- | --- | --- | --- | --- |
| (0.007, −0.018, −0.011) | 0.0328 | 0.0328 | 3.2175 | 3.2175 |
| (−0.039, −0.013, 0.028) | 0.0326 | 0.0326 | 3.2177 | 3.2177 |
| (−0.024, 0.048, −0.071) | 0.0325 | 0.0325 | 3.2178 | 3.2182 |
| (−0.102, 0.088, 0.057) | 0.0311 | 0.0311 | 3.2132 | 3.2135 |
| (0.007, −0.018, 0.239) | 0.0313 | 0.0313 | 3.2216 | 3.2217 |
| (−0.039, −0.013, 0.278) | 0.0307 | 0.0307 | 3.2229 | 3.2226 |
| (−0.024, 0.048, 0.179) | 0.0319 | 0.0318 | 3.2184 | 3.2182 |
| (−0.102, 0.088, 0.307) | 0.0297 | 0.0296 | 3.2169 | 3.2155 |
| (0.007, 0.232, −0.011) | 0.0324 | 0.0324 | 3.2128 | 3.2127 |
| (−0.039, 0.237, 0.028) | 0.0321 | 0.0321 | 3.2081 | 3.2090 |
| (−0.024, 0.298, −0.071) | 0.0320 | 0.0320 | 3.2076 | 3.2076 |
| (−0.102, 0.338, 0.057) | 0.0308 | 0.0308 | 3.1954 | 3.1981 |
| (0.007, 0.232, 0.239) | 0.0316 | 0.0316 | 3.2047 | 3.2044 |
| (−0.039, 0.237, 0.278) | 0.0310 | 0.0310 | 3.2006 | 3.2011 |
| (−0.024, 0.298, 0.179) | 0.0317 | 0.0318 | 3.1972 | 3.1984 |
| (−0.102, 0.338, 0.307) | 0.0298 | 0.0299 | 3.1850 | 3.1880 |
| (0.007, 0.482, −0.011) | 0.0322 | 0.0322 | 3.1973 | 3.1973 |
| (−0.039, 0.487, 0.028) | 0.0319 | 0.0320 | 3.1963 | 3.1967 |
| (−0.024, −0.452, −0.071) | 0.0321 | 0.0322 | 3.1970 | 3.1965 |
| (−0.102, −0.412, 0.057) | 0.0310 | 0.0310 | 3.2020 | 3.2014 |
| (0.007, 0.482, 0.239) | 0.0313 | 0.0313 | 3.1849 | 3.1847 |
| (−0.039, 0.487, 0.278) | 0.0307 | 0.0307 | 3.1799 | 3.1815 |
| (−0.024, −0.452, 0.179) | 0.0314 | 0.0314 | 3.1914 | 3.1917 |
| (−0.102, −0.412, 0.307) | 0.0293 | 0.0293 | 3.1883 | 3.1908 |
| (0.007, 0.482, 0.489) | 0.0302 | 0.0302 | 3.1723 | 3.1723 |
| (−0.039, 0.487, −0.472) | 0.0301 | 0.0302 | 3.1734 | 3.1735 |
| (−0.024, −0.452, 0.429) | 0.0301 | 0.0301 | 3.1752 | 3.1761 |
| (−0.102, −0.412, −0.443) | 0.0296 | 0.0296 | 3.1851 | 3.1860 |
| (−0.493, −0.018, −0.011) | 0.0205 | 0.0205 | 3.1870 | 3.1870 |
| (0.461, −0.013, 0.028) | 0.0206 | 0.0207 | 3.1876 | 3.1874 |
| (0.476, 0.048, −0.071) | 0.0205 | 0.0206 | 3.1876 | 3.1878 |
| (0.398, 0.088, 0.057) | 0.0220 | 0.0221 | 3.1925 | 3.1931 |
| (−0.493, −0.018, 0.239) | 0.0207 | 0.0207 | 3.1860 | 3.1861 |
| (0.461, −0.013, 0.278) | 0.0209 | 0.0210 | 3.1862 | 3.1858 |
| (0.476, 0.048, 0.179) | 0.0210 | 0.0210 | 3.1865 | 3.1864 |
| (0.398, 0.088, 0.307) | 0.0221 | 0.0222 | 3.1914 | 3.1914 |
| (−0.493, −0.018, 0.489) | 0.0210 | 0.0210 | 3.1846 | 3.1846 |
| (0.461, −0.013, −0.472) | 0.0211 | 0.0211 | 3.1854 | 3.1856 |
| (0.476, 0.048, 0.429) | 0.0211 | 0.0211 | 3.1851 | 3.1852 |
| (0.398, 0.088, −0.443) | 0.0214 | 0.0215 | 3.1926 | 3.1934 |

Over all the bands, weighted by how near each level is to its edge, the root mean square miss is 1.4 meV. The series doesn't overshoot the calculated edges.

### Valleys and band edges

A valley is a minimum of a band's distance from the gap. Minima with a barrier of under 15 meV between them count as one valley, which is placed at a point of symmetry if it holds one, and its depth is that of its lowest point. These lie within 0.3 eV of their edge. Copies are those that symmetry makes, less any that are joined in that way, and more copies or bands hold more carriers at the same energy.

| Carriers | k | Depth (eV) | Copies | Bands |
| --- | --- | --- | --- | --- |
| holes | (0, 0, 0) | 0.000 | 1 | 1 |
| holes | (0, 0, 0.5) | 0.073 | 1 | 1 |
| holes | (0.5, 0.5, 0) | 0.225 | 1 | 1 |
| electrons | (0, 0.5, 0.5) | 0.000 | 1 | 1 |
| electrons | (0.5, 0.5, 0) | 0.145 | 1 | 1 |
| electrons | (0.278, −0.389, 0.167) | 0.177 | 2 | 1 |
| electrons | (0.5, 0.5, 0) | 0.223 | 1 | 1 |
| electrons | (0, 0.5, 0) | 0.281 | 1 | 1 |

The highest valence band is 0.01 eV wide among the calculated points, and the lowest conduction band 0.05 eV.

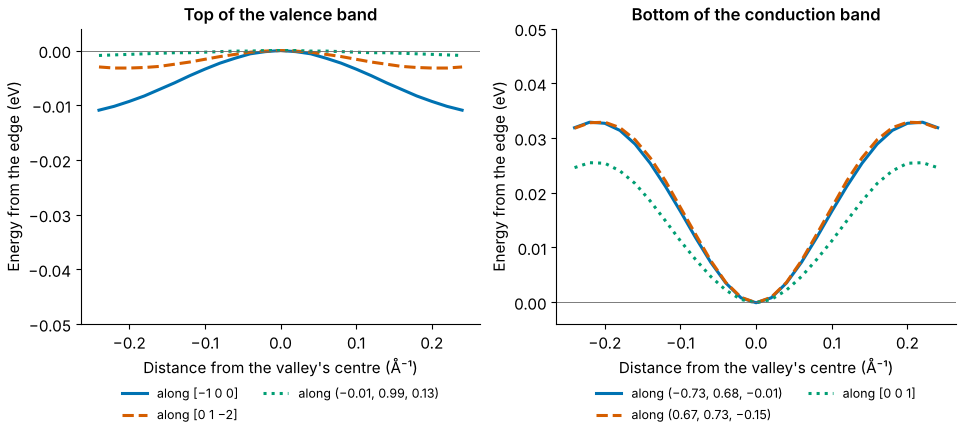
The interpolated bands of KY6AgAuBr21 (F2) near each edge, in r²SCAN, along the three principal axes of that side's conductivity. Thick lines are the band at the edge, and thin ones any of the next three that come into view. The two panels have their own scales.

The band at the holes' edge, in eV from that edge, through k = (0, 0, 0):

| Distance (Å⁻¹) | Along [−1 0 0] | Along [0 1 −2] | Along (−0.01, 0.99, 0.13) |
| --- | --- | --- | --- |
| −0.24 | −0.0109 | −0.0030 | −0.0009 |
| −0.22 | −0.0102 | −0.0032 | −0.0008 |
| −0.20 | −0.0093 | −0.0032 | −0.0007 |
| −0.18 | −0.0083 | −0.0031 | −0.0006 |
| −0.16 | −0.0071 | −0.0029 | −0.0005 |
| −0.14 | −0.0059 | −0.0025 | −0.0004 |
| −0.12 | −0.0046 | −0.0021 | −0.0004 |
| −0.10 | −0.0034 | −0.0016 | −0.0003 |
| −0.08 | −0.0023 | −0.0011 | −0.0002 |
| −0.06 | −0.0014 | −0.0007 | −0.0001 |
| −0.04 | −0.0006 | −0.0003 | −0.0001 |
| −0.02 | −0.0002 | −0.0001 | 0.0000 |
| 0.00 | 0.0000 | 0.0000 | 0.0000 |
| 0.02 | −0.0002 | −0.0001 | 0.0000 |
| 0.04 | −0.0006 | −0.0003 | −0.0001 |
| 0.06 | −0.0014 | −0.0007 | −0.0001 |
| 0.08 | −0.0023 | −0.0011 | −0.0002 |
| 0.10 | −0.0034 | −0.0016 | −0.0003 |
| 0.12 | −0.0046 | −0.0021 | −0.0004 |
| 0.14 | −0.0059 | −0.0025 | −0.0004 |
| 0.16 | −0.0071 | −0.0029 | −0.0005 |
| 0.18 | −0.0083 | −0.0031 | −0.0006 |
| 0.20 | −0.0093 | −0.0032 | −0.0007 |
| 0.22 | −0.0102 | −0.0032 | −0.0008 |
| 0.24 | −0.0109 | −0.0030 | −0.0009 |

Its rise is its mean move away from the gap at ±0.04 Å⁻¹, and a parabola has m/mₑ = 3.81 eV Å² × k² over that rise. These masses are the fitted series' at this one point, and the next section's average over all the warm carriers. A rise that is smaller than the fit's miss of 1.4 meV gives only a rough one.

| Along | Rise (meV) | Mass (mₑ) |
| --- | --- | --- |
| [−1 0 0] | 0.60 | 10 |
| [0 1 −2] | 0.30 | 20 |
| (−0.01, 0.99, 0.13) | 0.10 | flat |

The band at the electrons' edge, in eV from that edge, through k = (0, 0.5, 0.5):

| Distance (Å⁻¹) | Along (−0.73, 0.68, −0.01) | Along (0.67, 0.73, −0.15) | Along [0 0 1] |
| --- | --- | --- | --- |
| −0.24 | 0.0319 | 0.0318 | 0.0246 |
| −0.22 | 0.0329 | 0.0328 | 0.0255 |
| −0.20 | 0.0327 | 0.0329 | 0.0254 |
| −0.18 | 0.0314 | 0.0319 | 0.0240 |
| −0.16 | 0.0289 | 0.0297 | 0.0217 |
| −0.14 | 0.0254 | 0.0264 | 0.0185 |
| −0.12 | 0.0212 | 0.0222 | 0.0149 |
| −0.10 | 0.0166 | 0.0173 | 0.0112 |
| −0.08 | 0.0118 | 0.0124 | 0.0078 |
| −0.06 | 0.0073 | 0.0076 | 0.0047 |
| −0.04 | 0.0035 | 0.0036 | 0.0022 |
| −0.02 | 0.0008 | 0.0009 | 0.0005 |
| 0.00 | −0.0001 | −0.0001 | −0.0001 |
| 0.02 | 0.0008 | 0.0009 | 0.0005 |
| 0.04 | 0.0035 | 0.0036 | 0.0022 |
| 0.06 | 0.0073 | 0.0076 | 0.0047 |
| 0.08 | 0.0118 | 0.0124 | 0.0078 |
| 0.10 | 0.0166 | 0.0173 | 0.0112 |
| 0.12 | 0.0212 | 0.0222 | 0.0149 |
| 0.14 | 0.0254 | 0.0264 | 0.0185 |
| 0.16 | 0.0289 | 0.0297 | 0.0217 |
| 0.18 | 0.0314 | 0.0319 | 0.0240 |
| 0.20 | 0.0327 | 0.0329 | 0.0254 |
| 0.22 | 0.0329 | 0.0328 | 0.0255 |
| 0.24 | 0.0319 | 0.0318 | 0.0246 |

Its rises and masses are found in the same way.

| Along | Rise (meV) | Mass (mₑ) |
| --- | --- | --- |
| (−0.73, 0.68, −0.01) | 3.60 | 1.7 |
| (0.67, 0.73, −0.15) | 3.70 | 1.6 |
| [0 0 1] | 2.30 | 2.7 |

### Effective masses

The mass that counts for conduction averages over every valley and band that the carriers occupy. With one time τ between collisions, σ = ne²τ/m, so the calculated σ/τ and n give the tensor 1/m without any knowledge of τ.

For holes at 300 K, BoltzTraP2 returned these densities and conductivities, with σ/τ in 10¹⁶ S/(m s):

| Fermi level into the band (eV) | Holes per cm³ | xx | xy | xz | yy | yz | zz |
| --- | --- | --- | --- | --- | --- | --- | --- |
| −0.290 | 1.11×10¹⁶ | 0.0002 | 0.0000 | 0.0000 | 0.0000 | 0.0000 | 0.0000 |
| −0.270 | 2.42×10¹⁶ | 0.0004 | 0.0000 | 0.0000 | 0.0000 | 0.0000 | 0.0001 |
| −0.250 | 5.23×10¹⁶ | 0.0009 | 0.0000 | 0.0000 | 0.0001 | 0.0000 | 0.0001 |
| −0.230 | 1.13×10¹⁷ | 0.0020 | 0.0000 | 0.0000 | 0.0002 | 0.0000 | 0.0002 |
| −0.210 | 2.46×10¹⁷ | 0.0044 | 0.0001 | −0.0001 | 0.0004 | 0.0000 | 0.0005 |
| −0.190 | 5.33×10¹⁷ | 0.0096 | 0.0001 | −0.0002 | 0.0008 | 0.0000 | 0.0011 |
| −0.170 | 1.15×10¹⁸ | 0.0208 | 0.0003 | −0.0004 | 0.0018 | −0.0001 | 0.0025 |
| −0.150 | 2.50×10¹⁸ | 0.0450 | 0.0006 | −0.0009 | 0.0039 | −0.0002 | 0.0054 |
| −0.130 | 5.40×10¹⁸ | 0.0969 | 0.0014 | −0.0019 | 0.0084 | −0.0005 | 0.0116 |
| −0.110 | 1.16×10¹⁹ | 0.2076 | 0.0030 | −0.0040 | 0.0180 | −0.0010 | 0.0249 |
| −0.090 | 2.49×10¹⁹ | 0.4385 | 0.0065 | −0.0084 | 0.0386 | −0.0021 | 0.0528 |
| −0.070 | 5.27×10¹⁹ | 0.8997 | 0.0140 | −0.0171 | 0.0817 | −0.0042 | 0.1093 |

Between those rows, the 1.0×10¹⁷ holes per cm³ of a net doping of 10¹⁷ have this σ/τ, in the same unit:

```
    0.001803     0.000026    -0.000035
    0.000026     0.000155    -0.000009
   -0.000035    -0.000009     0.000216
```

Dividing by ne²/mₑ = 0.2818, also in that unit, gives 1/m in 1/mₑ:

```
    0.00640     0.00009    -0.00012
    0.00009     0.00055    -0.00003
   -0.00012    -0.00003     0.00077
```

Its principal masses are over 30 along [1 0 0], over 30 along [0 −1 2] and over 30 along (−0.01, 0.99, 0.13). The conductivity mass of grains side by side is their harmonic mean, 389 mₑ, which says only that the band is flat and its carriers are localised. The Fermi level lies 0.233 eV from the edge, inside the gap, where one parabolic band of free electrons would hold 3.03×10¹⁵ per cm³. The density-of-states mass is therefore (1.00×10¹⁷/3.03×10¹⁵)^(2/3) = 10.3 mₑ.

With four different tenths of the k-points left out of the fit, though never the two at the edges, the conductivity mass is 390.0, 391.5, 394.7 and 389.6. Its largest change, 5.7 mₑ, is taken as the error from the sampling.

For electrons at 300 K, BoltzTraP2 returned these densities and conductivities, with σ/τ in 10¹⁶ S/(m s):

| Fermi level into the band (eV) | Electrons per cm³ | xx | xy | xz | yy | yz | zz |
| --- | --- | --- | --- | --- | --- | --- | --- |
| −0.270 | 1.08×10¹⁶ | 0.0015 | −0.0002 | −0.0001 | 0.0015 | −0.0001 | 0.0004 |
| −0.250 | 2.35×10¹⁶ | 0.0032 | −0.0005 | −0.0002 | 0.0032 | −0.0002 | 0.0008 |
| −0.230 | 5.10×10¹⁶ | 0.0070 | −0.0010 | −0.0004 | 0.0069 | −0.0005 | 0.0018 |
| −0.210 | 1.10×10¹⁷ | 0.0153 | −0.0023 | −0.0009 | 0.0149 | −0.0011 | 0.0039 |
| −0.190 | 2.39×10¹⁷ | 0.0331 | −0.0049 | −0.0019 | 0.0322 | −0.0024 | 0.0084 |
| −0.170 | 5.19×10¹⁷ | 0.0716 | −0.0106 | −0.0041 | 0.0698 | −0.0053 | 0.0182 |
| −0.150 | 1.12×10¹⁸ | 0.1550 | −0.0229 | −0.0088 | 0.1510 | −0.0114 | 0.0393 |
| −0.130 | 2.43×10¹⁸ | 0.3350 | −0.0495 | −0.0190 | 0.3265 | −0.0247 | 0.0850 |
| −0.110 | 5.25×10¹⁸ | 0.7218 | −0.1068 | −0.0408 | 0.7035 | −0.0531 | 0.1829 |
| −0.090 | 1.13×10¹⁹ | 1.5440 | −0.2287 | −0.0871 | 1.5055 | −0.1137 | 0.3904 |
| −0.070 | 2.42×10¹⁹ | 3.2538 | −0.4829 | −0.1829 | 3.1752 | −0.2397 | 0.8188 |
| −0.050 | 5.07×10¹⁹ | 6.6462 | −0.9907 | −0.3704 | 6.4975 | −0.4901 | 1.6564 |

Between those rows, the 1.0×10¹⁷ electrons per cm³ of a net doping of 10¹⁷ have this σ/τ, in the same unit:

```
    0.013810    -0.002041    -0.000782
   -0.002041     0.013456    -0.001016
   -0.000782    -0.001016     0.003507
```

Dividing by ne²/mₑ = 0.2818, also in that unit, gives 1/m in 1/mₑ:

```
    0.04901    -0.00724    -0.00278
   -0.00724     0.04775    -0.00361
   -0.00278    -0.00361     0.01245
```

Its principal masses are 18 along (0.74, −0.68, 0.01), 24 along (0.67, 0.73, −0.15) and over 30 along [0 0 1]. The conductivity mass of grains side by side is their harmonic mean, 27.5 mₑ. The Fermi level lies 0.213 eV from the edge, inside the gap, where one parabolic band of free electrons would hold 6.74×10¹⁵ per cm³. The density-of-states mass is therefore (1.00×10¹⁷/6.74×10¹⁵)^(2/3) = 6.04 mₑ.

With four different tenths of the k-points left out of the fit, though never the two at the edges, the conductivity mass is 27.66, 27.51, 27.82 and 27.77. Its largest change, 0.35 mₑ, is taken as the error from the sampling. BoltzTraP2's four fits and sums, for both carriers, took 11 s on 4 CPUs (AMD EPYC).

Hotter carriers reach further from the edge, where a band is no longer a parabola and other valleys begin:

| Carriers | T (K) | Lightest | Middle | Heaviest | Conductivity mass | Density-of-states mass |
| --- | --- | --- | --- | --- | --- | --- |
| holes | 300 | over 30 | over 30 | over 30 | over 30 | 10.3 |
| holes | 600 | over 30 | over 30 | over 30 | over 30 | 6.23 |
| holes | 900 | over 30 | over 30 | over 30 | over 30 | 4.67 |
| electrons | 300 | 18.0 | 23.9 | over 30 | 27.5 | 6.04 |
| electrons | 600 | over 30 | over 30 | over 30 | over 30 | 4.42 |
| electrons | 900 | over 30 | over 30 | over 30 | over 30 | 3.77 |

### Polarons

A carrier in a polar crystal polarises the ions round it, and drags that cloud along. The coupling comes from the gap between the electronic permittivity ε∞ and the static one ε₀, which were calculated with the infrared response:

```
    3.373     0.144    -0.085
    0.144     3.311     0.102
   -0.085     0.102     3.461
```

```
    6.109     1.154    -0.793
    1.154     5.863     0.971
   -0.793     0.971     6.526
```

For long waves along x, y and z the longitudinal modes are the zeros of ε(ω), and each contributes a part of 1/ε∞ − 1/ε₀, here divided by three for the mean over the directions. The strongest are:

| Wave along | Energy (meV) | Frequency (THz) | Part of 1/ε∞ − 1/ε₀ |
| --- | --- | --- | --- |
| z | 29.2 | 7.05 | 0.0087 |
| y | 29.0 | 7.02 | 0.0086 |
| x | 28.6 | 6.93 | 0.0084 |
| x | 29.5 | 7.14 | 0.0076 |
| y | 29.4 | 7.11 | 0.0057 |
| z | 29.4 | 7.10 | 0.0056 |
| x | 28.9 | 7.00 | 0.0043 |
| z | 28.7 | 6.93 | 0.0037 |
| z | 28.2 | 6.82 | 0.0035 |
| z | 25.2 | 6.10 | 0.0028 |
| y | 24.4 | 5.90 | 0.0027 |
| y | 28.8 | 6.96 | 0.0023 |
| z | 25.0 | 6.06 | 0.0022 |
| y | 30.7 | 7.42 | 0.0022 |
| y | 28.2 | 6.83 | 0.0021 |
| y | 24.8 | 6.00 | 0.0020 |
| x | 24.2 | 5.84 | 0.0019 |
| y | 9.3 | 2.25 | 0.0017 |
| x | 30.6 | 7.41 | 0.0015 |
| x | 23.9 | 5.78 | 0.0015 |
| z | 9.3 | 2.24 | 0.0014 |
| x | 24.9 | 6.01 | 0.0012 |
| x | 25.8 | 6.24 | 0.0011 |
| z | 24.5 | 5.92 | 0.0011 |
| y | 23.6 | 5.72 | 0.0011 |
| z | 30.6 | 7.40 | 0.0010 |
| y | 25.4 | 6.14 | 0.0010 |
| z | 23.7 | 5.74 | 0.0010 |
| y | 9.7 | 2.34 | 0.0009 |
| z | 27.6 | 6.67 | 0.0009 |

All of them add up to 0.1333. They are replaced by the one phonon that a slow carrier would absorb as often, which is 19.8 meV at 300 K.

The holes have a mass over 30, so they are localised already, and the models of a polaron and a hydrogen-like dopant don't apply to them.

For electrons, with their conductivity mass at 300 K, Fröhlich's coupling is α = (1/ε∞ − 1/ε₀) √(m Ry/ħω) = 0.1333 × √(27.5 × 13.606/0.0198) = 18.33. Feynman's model ties the carrier by a spring to a second particle that stands for the cloud, and chooses its two frequencies v and w, in units of ω, to make the energy least. At 0 K they are 45.78 and 1.05, which binds the polaron by 761 meV. At 300 K the free energy is least for 51.29 and 2.39. The length √(ħ/mω) is 3.7 Å, so the radius is 3.7 × √(3v/(2(v² − w²))) = 0.64 Å. That is under 5 Å, no more than a few bonds, so the continuum fails: its binding isn't to be believed, and its mass and mobility aren't given. Such a carrier is likely to trap itself on one site and move by hopping.

| Carriers | T (K) | Phonon (meV) | α | v | w | Radius (Å) |
| --- | --- | --- | --- | --- | --- | --- |
| electrons | 300 | 19.8 | 18.33 | 51.29 | 2.39 | 0.64 |
| electrons | 600 | 19.7 | 18.34 | 56.80 | 6.48 | 0.61 |
| electrons | 900 | 19.7 | 18.37 | 63.85 | 12.17 | 0.59 |

The model takes one round, parabolic band, with its mass at 300 K in every row, and one phonon, and leaves out the short-range pull of the lattice, which can trap a carrier even where the radius is large.

### The undoped crystal, and its dopants

A band holds carriers as N = 2(m kT/2πħ²)^(3/2) levels at its edge would, with m the density-of-states mass above. Heat then excites nᵢ = √(N_c N_v) exp(−E_g/2kT) of each kind. The gap is 3.139 + 2.257 = 5.396 eV, with the correction from the dielectric-dependent hybrid of r²SCAN, and is kept at its value for atoms at rest. Hybrids differ in how much exact exchange they mix in, and so in the gap. In the calculation of this polymorph's optics, HSE06 widens it by 3.991 − 3.148 = 0.843 eV. That would multiply nᵢ at 300 K by exp((2.257 − 0.843) eV/2kT), which is about 7.5×10¹¹, and shows how uncertain nᵢ is.

| T (K) | N_c (per cm³) | N_v (per cm³) | E_g/2kT | nᵢ (per cm³) | Fermi level above the valence top (eV) |
| --- | --- | --- | --- | --- | --- |
| 300 | 3.72×10²⁰ | 8.29×10²⁰ | 104.37 | 2.62×10⁻²⁵ | 2.709 |
| 600 | 6.59×10²⁰ | 1.10×10²¹ | 52.18 | 0.0185 | 2.711 |
| 900 | 9.56×10²⁰ | 1.32×10²¹ | 34.79 | 8.72×10⁵ | 2.711 |

A singly charged donor that kept the band's shape would hold one of its electrons as a hydrogen atom does. With the mean static permittivity of 6.166, it is bound by 13.606 eV × 27.5/6.166² = 9830 meV, at a radius of 0.529 Å × 6.166/27.5 = 0.12 Å. That is under 5 Å, too small for this picture, so the real level depends on the dopant and is likely to be deep.

### Limits

A mass's error bar is its largest change when a tenth of the k-points is left out of the fit. That covers the sampling alone, and not the functional or the model. Spin–orbit coupling is left out of F2-1, though heavy elements make up much of a band edge in the run that relaxed the cell, so that side's mass is uncertain. No Boltzmann mobility is given for holes. The holes' conductivity mass is over 3 electron masses, so they would go only about an atomic spacing between collisions, and band transport doesn't describe them. No Boltzmann mobility is given for electrons. The electrons' conductivity mass is over 3 electron masses, so they would go only about an atomic spacing between collisions, and band transport doesn't describe them. Whether the crystal can be doped is a question for its defects.
